# Piezoelectricity, polarisation and second harmonics: Sr2CdSi6Pb3O18, polymorph F1

The nominal charges in Sr2CdSi6Pb3O18 are Sr +2, Cd +2, Si +4, Pb +2 and O -2.

Polymorph F1 of Sr2CdSi6Pb3O18 has several orderings, and each that is calculated stands for those nearest to it. At 300 K, ordering F1-1 (P-1) stands for 58%, ordering F1-7 (P1) stands for 31% and ordering F1-13 (P-1) stands for 11% of the polymorph.

## Ordering F1-7 (P1)

### Strained cells

The point group 1 has no inversion centre, so a strain can polarise the crystal. The relaxed cell was strained in each of the six ways, in both senses, with the atoms held at their fractional places. Each cell gave its polarisation as a Berry phase, its stress and its forces, in r²SCAN+rVV10 in our DFT code, on a mesh of 4×3×3 k-points. Shears are engineering strains, and a positive stress is a tension. The phases are along the cell's three vectors, in cycles, and only their changes mean anything. For each cell our DFT code printed the axis, the mesh, and the electronic, ionic and total phases, and returned the stress in GPa, as xx, yy, zz, yz, xz and xy, and the forces in eV/Å:

```
strain xx +1%
b1 4×3×3 -0.91973694 215.01603744 214.09630049
b2 4×3×3 -0.89192421 202.94129166 202.04936745
b3 4×3×3 0.23166487 211.78212935 212.01379422
stress 2.9552 0.8091 0.7857 0.1694 0.0050 -0.0258
O1 -0.02223 0.16663 0.14196
O2 0.01575 -0.16757 -0.14332
O3 0.20977 0.10601 0.11823
O4 0.00024 -0.01002 -0.02428
O5 -0.23126 0.10063 0.12982
O6 -0.20526 -0.08309 -0.11258
O7 0.03141 -0.02655 0.01213
O8 0.26720 -0.11632 -0.11930
O9 0.20049 0.09305 0.02989
O10 -0.20538 -0.09848 -0.03005
O11 -0.22308 0.10852 0.03225
O12 -0.00155 0.02125 -0.00934
O13 0.04109 0.02322 -0.01933
O14 -0.01956 0.01479 0.00090
O15 -0.01367 -0.02006 -0.00441
O16 -0.00596 0.01277 0.02916
O17 -0.01812 -0.02763 0.01106
O18 0.22581 -0.10778 -0.02767
O19 -0.01761 0.15703 0.13418
O20 0.00332 -0.15685 -0.13768
O21 0.20282 0.11014 0.08275
O22 -0.00994 -0.01322 -0.03059
O23 -0.25065 0.11206 0.10778
O24 -0.21311 -0.11643 -0.08734
O25 0.01793 -0.02090 0.01107
O26 0.22190 -0.09665 -0.12994
O27 0.21908 0.10532 0.03429
O28 -0.22052 -0.11287 -0.02663
O29 -0.22796 0.11621 0.02288
O30 -0.00904 0.03343 -0.00881
O31 0.01743 0.01882 0.00438
O32 -0.02879 0.02673 -0.01060
O33 -0.04182 -0.02728 0.01339
O34 0.00369 0.01115 0.02579
O35 -0.00286 -0.03041 0.00254
O36 0.21679 -0.10156 -0.03619
Si1 0.04332 -0.16924 -0.12423
Si2 -0.00470 -0.15881 -0.13964
Si3 0.01021 -0.17306 -0.09270
Si4 0.00284 0.16953 0.09662
Si5 -0.07507 0.18221 0.11798
Si6 0.02434 0.18217 0.15912
Si7 0.09307 -0.17978 -0.11395
Si8 -0.03095 -0.18408 -0.14700
Si9 0.02619 -0.17120 -0.06852
Si10 -0.01823 0.17488 0.07228
Si11 -0.04116 0.16427 0.12339
Si12 0.00902 0.15847 0.13423
Sr1 0.02699 -0.00087 -0.00818
Sr2 -0.02377 -0.00151 0.01028
Sr3 -0.02241 -0.00133 0.00086
Sr4 -0.00064 -0.01521 0.00354
Cd1 -0.00088 0.02516 -0.01970
Cd2 0.00719 -0.02778 0.01624
Pb1 -0.01391 -0.02780 0.07225
Pb2 0.00460 0.04938 -0.07030
Pb3 0.00237 -0.04986 0.07094
Pb4 -0.00244 0.03124 -0.07274
Pb5 0.05938 0.00914 -0.00848
Pb6 -0.00166 0.01001 0.00129

strain xx -1%
b1 4×3×3 -0.91685044 215.01603744 214.09918699
b2 4×3×3 -0.89111649 202.94129166 202.05017517
b3 4×3×3 0.23165536 211.78212935 212.01378471
stress -3.1416 -0.8542 -0.8328 -0.1840 -0.0015 0.0286
O1 0.02896 -0.18369 -0.15739
O2 -0.02299 0.18427 0.15787
O3 -0.21846 -0.11445 -0.12840
O4 -0.00044 0.00940 0.02774
O5 0.24506 -0.10922 -0.14009
O6 0.21405 0.09097 0.12176
O7 -0.02848 0.02943 -0.01621
O8 -0.28309 0.12543 0.12925
O9 -0.21088 -0.10154 -0.03439
O10 0.21655 0.10574 0.03384
O11 0.23697 -0.12064 -0.03695
O12 0.00040 -0.02272 0.01307
O13 -0.04206 -0.02475 0.02385
O14 0.01525 -0.01756 0.00223
O15 0.01033 0.02140 0.00148
O16 0.00754 -0.01017 -0.03272
O17 0.01919 0.03027 -0.01728
O18 -0.23930 0.11914 0.03063
O19 0.02055 -0.17390 -0.14907
O20 -0.00558 0.17300 0.15314
O21 -0.21114 -0.11816 -0.09115
O22 0.01060 0.01113 0.03430
O23 0.26431 -0.11943 -0.11642
O24 0.22226 0.12608 0.09645
O25 -0.01211 0.02349 -0.01419
O26 -0.23354 0.10473 0.13913
O27 -0.23138 -0.11499 -0.03797
O28 0.23397 0.12222 0.03122
O29 0.24213 -0.12848 -0.02326
O30 0.00864 -0.03655 0.01519
O31 -0.01371 -0.02144 0.00059
O32 0.02536 -0.03003 0.01524
O33 0.04147 0.02995 -0.01809
O34 -0.00366 -0.01010 -0.02968
O35 0.00420 0.03269 -0.00716
O36 -0.22834 0.11306 0.03811
Si1 -0.05362 0.19068 0.13798
Si2 0.01238 0.17896 0.15956
Si3 -0.01404 0.18836 0.10571
Si4 -0.00251 -0.18497 -0.10559
Si5 0.08793 -0.20345 -0.13384
Si6 -0.02764 -0.20406 -0.17780
Si7 -0.10598 0.20063 0.12926
Si8 0.03619 0.20281 0.16730
Si9 -0.03112 0.18755 0.07784
Si10 0.02319 -0.18687 -0.08190
Si11 0.05125 -0.18348 -0.14088
Si12 -0.01733 -0.17707 -0.15542
Sr1 -0.02814 0.00036 0.00920
Sr2 0.02551 0.00215 -0.01089
Sr3 0.02301 0.00106 -0.00197
Sr4 0.00193 0.01665 -0.00332
Cd1 -0.00267 -0.02654 0.02068
Cd2 -0.00505 0.02888 -0.01618
Pb1 0.01643 0.03262 -0.07899
Pb2 -0.00788 -0.05433 0.07415
Pb3 -0.00091 0.05469 -0.07527
Pb4 0.00195 -0.03659 0.07883
Pb5 -0.06431 -0.01104 0.00807
Pb6 -0.00115 -0.01156 -0.00126

strain yy +1%
b1 4×3×3 -0.91899916 215.01603744 214.09703828
b2 4×3×3 -0.89146005 202.94129166 202.04983160
b3 4×3×3 0.23213950 211.78212935 212.01426885
stress 0.8150 2.9033 0.6626 -0.1820 0.0231 0.0105
O1 0.00895 0.13587 0.02182
O2 -0.00555 -0.13641 -0.01897
O3 0.03358 0.02561 -0.00762
O4 -0.00103 -0.23946 0.18824
O5 -0.03267 0.05712 0.00603
O6 -0.03065 -0.02483 0.00409
O7 0.00097 0.02903 0.02042
O8 0.05778 -0.06015 -0.01645
O9 0.04375 -0.24634 0.08167
O10 -0.04422 0.24013 -0.08330
O11 -0.01810 -0.29584 0.06568
O12 -0.00282 -0.00685 -0.02332
O13 0.00824 -0.05312 -0.02415
O14 -0.00215 -0.04106 -0.00468
O15 -0.00661 0.04100 0.00456
O16 0.01328 0.21906 -0.18282
O17 -0.00071 -0.00434 0.01468
O18 0.02851 0.28295 -0.08462
O19 0.00562 0.13412 0.01627
O20 -0.00897 -0.13226 -0.01751
O21 0.04930 0.07015 0.02164
O22 0.00589 -0.24548 0.16708
O23 -0.05071 0.06325 0.00946
O24 -0.05416 -0.07464 -0.03017
O25 0.00123 0.03689 0.01912
O26 0.03787 -0.05319 -0.00804
O27 0.02973 -0.28794 0.06905
O28 -0.02596 0.29733 -0.06425
O29 -0.01923 -0.30683 0.07867
O30 -0.00523 -0.01619 -0.02545
O31 0.00425 -0.04116 0.00382
O32 -0.00147 -0.02318 -0.02277
O33 -0.01186 0.04938 0.01698
O34 0.00445 0.26379 -0.17776
O35 0.00177 0.00994 0.01783
O36 0.02058 0.29648 -0.06978
Si1 0.03009 0.29684 -0.05341
Si2 -0.04202 0.27722 -0.03634
Si3 -0.00515 0.08278 -0.19935
Si4 -0.00048 -0.08238 0.19985
Si5 -0.01859 -0.23515 0.07955
Si6 0.03288 -0.22974 0.07161
Si7 0.01430 0.24223 -0.08056
Si8 -0.03894 0.24649 -0.07026
Si9 -0.00715 0.06281 -0.18194
Si10 -0.00055 -0.05442 0.19263
Si11 -0.02575 -0.29882 0.05020
Si12 0.03906 -0.28525 0.03476
Sr1 0.01893 -0.00607 0.00487
Sr2 -0.01507 0.00716 -0.00521
Sr3 -0.02108 -0.01732 0.00235
Sr4 -0.00805 -0.02703 0.00244
Cd1 0.00818 0.03794 0.00727
Cd2 -0.01471 -0.02949 0.01171
Pb1 0.00168 -0.07727 0.02705
Pb2 -0.00999 0.16021 -0.00068
Pb3 0.00068 -0.14658 -0.00007
Pb4 -0.00276 0.06122 -0.02156
Pb5 0.01879 0.02928 0.00018
Pb6 0.01205 0.02253 -0.00056

strain yy -1%
b1 4×3×3 -0.91761569 215.01603744 214.09842175
b2 4×3×3 -0.89157284 202.94129166 202.04971882
b3 4×3×3 0.23118677 211.78212935 212.01331612
stress -0.8478 -3.1083 -0.6996 0.1966 -0.0216 -0.0116
O1 -0.00903 -0.13703 -0.02395
O2 0.00438 0.13739 0.02003
O3 -0.03222 -0.02142 0.00905
O4 0.00105 0.24449 -0.20630
O5 0.03398 -0.05575 -0.00738
O6 0.02919 0.02169 -0.00626
O7 -0.00022 -0.03261 -0.02513
O8 -0.06102 0.05697 0.01727
O9 -0.04332 0.27795 -0.09023
O10 0.04384 -0.27281 0.09140
O11 0.01542 0.32932 -0.07252
O12 0.00174 0.01045 0.02752
O13 -0.00871 0.05902 0.03046
O14 0.00108 0.04386 0.00910
O15 0.00664 -0.04455 -0.00886
O16 -0.01357 -0.22015 0.20066
O17 0.00062 0.00242 -0.01973
O18 -0.02622 -0.31534 0.09289
O19 -0.00665 -0.13604 -0.01806
O20 0.00884 0.13343 0.01999
O21 -0.04906 -0.06748 -0.02112
O22 -0.00582 0.24914 -0.18213
O23 0.05211 -0.05914 -0.00937
O24 0.05372 0.07362 0.03072
O25 0.00047 -0.04005 -0.02377
O26 -0.03814 0.05173 0.00852
O27 -0.02795 0.32327 -0.07478
O28 0.02426 -0.33472 0.07083
O29 0.01658 0.34103 -0.08384
O30 0.00503 0.01906 0.03209
O31 -0.00383 0.04358 0.00223
O32 0.00054 0.02587 0.02837
O33 0.01183 -0.05438 -0.02248
O34 -0.00498 -0.27029 0.19308
O35 -0.00096 -0.01412 -0.02355
O36 -0.01699 -0.33003 0.07395
Si1 -0.03401 -0.33217 0.05944
Si2 0.05001 -0.31219 0.04728
Si3 0.00324 -0.09869 0.21985
Si4 0.00163 0.09767 -0.21665
Si5 0.02141 0.26655 -0.09057
Si6 -0.03627 0.26109 -0.08498
Si7 -0.01515 -0.27446 0.09120
Si8 0.04417 -0.28233 0.08426
Si9 0.00687 -0.07471 0.20026
Si10 0.00261 0.07119 -0.21083
Si11 0.03106 0.33577 -0.05893
Si12 -0.04604 0.32253 -0.04733
Sr1 -0.02110 0.00611 -0.00448
Sr2 0.01738 -0.00712 0.00545
Sr3 0.02303 0.01874 -0.00328
Sr4 0.00992 0.02684 -0.00299
Cd1 -0.01116 -0.03758 -0.00733
Cd2 0.01710 0.02757 -0.01293
Pb1 -0.00250 0.08506 -0.03020
Pb2 0.00965 -0.17332 -0.00132
Pb3 -0.00025 0.15795 0.00174
Pb4 0.00462 -0.06748 0.02407
Pb5 -0.02344 -0.03293 -0.00167
Pb6 -0.01540 -0.02240 0.00123

strain zz +1%
b1 4×3×3 -0.91736352 215.01603744 214.09867392
b2 4×3×3 -0.89133153 202.94129166 202.04996013
b3 4×3×3 0.23113001 211.78212935 212.01325936
stress 0.7927 0.6645 3.0681 -0.1281 -0.0119 0.0286
O1 0.01460 0.02537 0.10508
O2 -0.01617 -0.02801 -0.10976
O3 0.09775 0.04742 0.11934
O4 0.00006 -0.12982 0.10660
O5 -0.07971 0.05506 0.12284
O6 -0.09301 -0.03240 -0.12258
O7 0.05849 0.03603 -0.45249
O8 0.06482 -0.05302 -0.11349
O9 0.02648 -0.00167 0.07784
O10 -0.02858 -0.00088 -0.08244
O11 -0.02998 0.01479 0.06911
O12 -0.00186 0.05765 0.51670
O13 0.01868 -0.06829 0.45430
O14 -0.05823 -0.07125 0.46536
O15 -0.05185 0.06409 -0.45461
O16 0.00440 0.13328 -0.11683
O17 -0.00651 -0.05786 -0.48913
O18 0.02955 0.00195 -0.07612
O19 0.00939 0.02380 0.09550
O20 -0.00427 -0.02550 -0.09475
O21 0.08471 0.06072 0.10384
O22 0.00451 -0.14076 0.12190
O23 -0.06508 0.05535 0.12927
O24 -0.08404 -0.06260 -0.10764
O25 0.06500 0.05984 -0.45759
O26 0.07701 -0.05449 -0.12416
O27 0.02653 0.01511 0.07348
O28 -0.02709 -0.01650 -0.06506
O29 -0.02993 0.00630 0.06503
O30 -0.01834 0.06313 0.47502
O31 0.04545 -0.07666 0.46457
O32 -0.04835 -0.02817 0.45239
O33 -0.03636 0.06845 -0.46368
O34 0.00212 0.13944 -0.11193
O35 0.00786 -0.06866 -0.49312
O36 0.03055 -0.01649 -0.06947
Si1 -0.13401 -0.10992 0.29266
Si2 0.10915 -0.09600 0.29682
Si3 -0.00991 0.11499 0.31129
Si4 -0.00761 -0.12177 -0.32894
Si5 0.12538 0.07756 -0.29890
Si6 -0.07642 0.07518 -0.31964
Si7 -0.12557 -0.08108 0.29952
Si8 0.09427 -0.09099 0.31947
Si9 -0.02143 0.14902 0.31025
Si10 0.01142 -0.14020 -0.29622
Si11 0.12542 0.10952 -0.29853
Si12 -0.11623 0.09864 -0.29991
Sr1 0.01132 -0.00718 0.00649
Sr2 -0.00350 0.00330 -0.00456
Sr3 -0.01054 -0.01573 0.00759
Sr4 0.00136 0.02350 -0.02557
Cd1 -0.01282 0.00039 0.01718
Cd2 0.01446 0.00929 -0.01812
Pb1 0.00951 -0.01628 0.06982
Pb2 -0.00294 0.02054 -0.06996
Pb3 0.00623 -0.02347 0.07449
Pb4 -0.01977 0.01495 -0.06828
Pb5 0.04563 0.02076 -0.00038
Pb6 -0.00198 -0.00974 0.01007

strain zz -1%
b1 4×3×3 -0.91924836 215.01603744 214.09678908
b2 4×3×3 -0.89169764 202.94129166 202.04959402
b3 4×3×3 0.23221943 211.78212935 212.01434878
stress -0.8252 -0.6973 -3.2767 0.1439 0.0180 -0.0304
O1 -0.01397 -0.02532 -0.10803
O2 0.01449 0.02783 0.11193
O3 -0.09632 -0.04907 -0.12573
O4 -0.00033 0.13482 -0.10741
O5 0.07839 -0.05761 -0.12716
O6 0.09120 0.03390 0.12763
O7 -0.06575 -0.04114 0.49799
O8 -0.06293 0.05494 0.11706
O9 -0.02471 0.00074 -0.07836
O10 0.02715 0.00004 0.08231
O11 0.02924 -0.01869 -0.06920
O12 0.00075 -0.06356 -0.56988
O13 -0.02214 0.07697 -0.49991
O14 0.06483 0.07999 -0.50936
O15 0.05755 -0.07377 0.49824
O16 -0.00337 -0.13643 0.11829
O17 0.00660 0.06411 0.53869
O18 -0.02762 0.00025 0.07589
O19 -0.00994 -0.02409 -0.09732
O20 0.00330 0.02538 0.09686
O21 -0.08330 -0.06184 -0.10828
O22 -0.00438 0.14463 -0.12365
O23 0.06150 -0.05607 -0.13291
O24 0.08203 0.06466 0.11258
O25 -0.07130 -0.06832 0.50157
O26 -0.07397 0.05694 0.12745
O27 -0.02527 -0.01723 -0.07278
O28 0.02641 0.01785 0.06550
O29 0.02868 -0.00939 -0.06256
O30 0.01937 -0.07170 -0.52300
O31 -0.05094 0.08595 -0.50603
O32 0.05443 0.03217 -0.49733
O33 0.04101 -0.07703 0.50899
O34 -0.00219 -0.14439 0.11292
O35 -0.00760 0.07740 0.54284
O36 -0.02837 0.02058 0.06663
Si1 0.14358 0.12185 -0.33630
Si2 -0.11305 0.10684 -0.33568
Si3 0.00831 -0.12454 -0.35607
Si4 0.00852 0.13200 0.37886
Si5 -0.13303 -0.08478 0.34218
Si6 0.08024 -0.08386 0.36249
Si7 0.13572 0.08905 -0.34262
Si8 -0.09899 0.09830 -0.35980
Si9 0.02109 -0.16105 -0.35458
Si10 -0.01010 0.15551 0.34059
Si11 -0.13338 -0.12068 0.33930
Si12 0.12143 -0.10860 0.33696
Sr1 -0.01016 0.00684 -0.00659
Sr2 0.00233 -0.00286 0.00514
Sr3 0.00899 0.01536 -0.00865
Sr4 -0.00107 -0.02528 0.02926
Cd1 0.01183 0.00244 -0.01943
Cd2 -0.01454 -0.01285 0.02160
Pb1 -0.01015 0.01727 -0.07699
Pb2 0.00127 -0.02053 0.07618
Pb3 -0.00559 0.02360 -0.08140
Pb4 0.02180 -0.01602 0.07474
Pb5 -0.04789 -0.02242 -0.00048
Pb6 0.00036 0.01097 -0.01321

strain yz +2%
b1 4×3×3 -0.91743923 215.01603744 214.09859821
b2 4×3×3 -0.89161728 202.94129166 202.04967438
b3 4×3×3 0.23141625 211.78212935 212.01354560
stress 0.3375 -0.4129 -0.3064 1.5813 0.0435 0.0554
O1 0.03416 0.10248 0.08115
O2 -0.02913 -0.09714 -0.08400
O3 0.15998 0.03640 0.11296
O4 0.00052 0.42340 -0.30951
O5 -0.17684 0.05862 0.13508
O6 -0.15248 -0.04735 -0.11599
O7 -0.05341 -0.03837 0.10423
O8 0.17946 -0.08156 -0.12817
O9 0.09369 0.23344 -0.03356
O10 -0.10136 -0.23858 0.02790
O11 -0.09161 0.18297 -0.01053
O12 0.00548 0.09997 0.16733
O13 -0.04873 0.00747 -0.13832
O14 0.06601 0.04709 -0.17232
O15 0.06047 -0.04411 0.16400
O16 -0.01898 -0.43729 0.31748
O17 0.00531 -0.10380 -0.16139
O18 0.08388 -0.23801 0.03965
O19 0.02250 0.08439 0.07290
O20 -0.01399 -0.08669 -0.07297
O21 0.18488 0.10848 0.16210
O22 -0.01983 0.41242 -0.33320
O23 -0.18319 0.08708 0.13584
O24 -0.18494 -0.11478 -0.16486
O25 -0.07011 -0.04142 0.15343
O26 0.17656 -0.05903 -0.13334
O27 0.10181 0.19817 -0.00766
O28 -0.09769 -0.18720 0.01022
O29 -0.08988 0.21806 -0.02624
O30 -0.01036 0.08549 0.17532
O31 -0.06077 0.04714 -0.16803
O32 0.05465 0.03241 -0.08349
O33 0.05287 -0.03205 0.15831
O34 -0.00065 -0.41450 0.33208
O35 0.01638 -0.08221 -0.18562
O36 0.08544 -0.18895 0.01243
Si1 -0.05982 -0.14321 -0.18893
Si2 0.02260 -0.10806 -0.15351
Si3 -0.01049 -0.41341 0.25769
Si4 0.01602 0.40077 -0.28538
Si5 0.07627 0.18898 0.13703
Si6 -0.03504 0.20734 0.12093
Si7 -0.07614 -0.18607 -0.14817
Si8 0.02172 -0.18288 -0.15429
Si9 0.00090 -0.36737 0.33748
Si10 0.02020 0.39498 -0.32216
Si11 0.05698 0.12912 0.19755
Si12 -0.02075 0.10267 0.15310
Sr1 -0.00312 0.00696 -0.00241
Sr2 0.00998 -0.00719 0.00171
Sr3 -0.00744 -0.00293 -0.01580
Sr4 -0.01093 0.04490 0.03943
Cd1 0.01785 -0.00639 -0.01517
Cd2 -0.02800 0.04081 0.02845
Pb1 -0.00886 0.05049 -0.05200
Pb2 0.00995 -0.02282 0.07577
Pb3 -0.01453 0.02245 -0.07959
Pb4 0.01745 -0.05319 0.04850
Pb5 0.01164 0.01970 0.02693
Pb6 0.01347 -0.04806 -0.04039

strain yz -2%
b1 4×3×3 -0.91922450 215.01603744 214.09681294
b2 4×3×3 -0.89141076 202.94129166 202.04988090
b3 4×3×3 0.23191183 211.78212935 212.01404118
stress -0.3686 0.3436 0.2372 -1.5670 -0.0422 -0.0587
O1 -0.03497 -0.09997 -0.08289
O2 0.02869 0.09418 0.08491
O3 -0.16005 -0.03268 -0.10967
O4 -0.00111 -0.39032 0.28562
O5 0.17510 -0.06232 -0.13281
O6 0.15207 0.04369 0.11147
O7 0.05169 0.02980 -0.11035
O8 -0.18032 0.08285 0.12785
O9 -0.09458 -0.23185 0.02721
O10 0.10243 0.23439 -0.02234
O11 0.09128 -0.18517 0.00607
O12 -0.00671 -0.09683 -0.16644
O13 0.04686 0.00478 0.14473
O14 -0.06439 -0.03895 0.17595
O15 -0.05862 0.03475 -0.16632
O16 0.01889 0.40552 -0.29282
O17 -0.00466 0.10285 0.15862
O18 -0.08300 0.23423 -0.03498
O19 -0.02327 -0.08315 -0.07316
O20 0.01268 0.08483 0.07374
O21 -0.18765 -0.10656 -0.16174
O22 0.01746 -0.37872 0.30817
O23 0.18274 -0.08688 -0.13522
O24 0.18661 0.11570 0.16498
O25 0.06921 0.03287 -0.15703
O26 -0.17370 0.06228 0.13005
O27 -0.10182 -0.19937 0.00407
O28 0.09791 0.18672 -0.00532
O29 0.08926 -0.21669 0.02446
O30 0.01079 -0.08202 -0.17285
O31 0.05915 -0.03882 0.17193
O32 -0.05299 -0.02500 0.09125
O33 -0.05053 0.02246 -0.16216
O34 0.00108 0.37929 -0.30708
O35 -0.01558 0.07708 0.18584
O36 -0.08403 0.19138 -0.01043
Si1 0.06465 0.14515 0.18473
Si2 -0.02262 0.10631 0.15170
Si3 0.00936 0.38076 -0.23386
Si4 -0.01386 -0.36781 0.26555
Si5 -0.08243 -0.18728 -0.14036
Si6 0.03738 -0.20230 -0.11941
Si7 0.08478 0.18556 0.15142
Si8 -0.02354 0.17730 0.15263
Si9 0.00139 0.33281 -0.31640
Si10 -0.01924 -0.35536 0.29930
Si11 -0.05943 -0.12921 -0.19571
Si12 0.02194 -0.09943 -0.15235
Sr1 -0.00023 -0.00544 0.00065
Sr2 -0.00623 0.00621 0.00068
Sr3 0.01038 0.00535 0.01270
Sr4 0.01195 -0.04521 -0.03923
Cd1 -0.01842 0.00721 0.01398
Cd2 0.02712 -0.04418 -0.02966
Pb1 0.00883 -0.05084 0.05060
Pb2 -0.01157 0.02294 -0.07306
Pb3 0.01502 -0.02229 0.07662
Pb4 -0.01649 0.05301 -0.04757
Pb5 -0.01877 -0.02553 -0.02744
Pb6 -0.01585 0.04797 0.04118

strain xz +2%
b1 4×3×3 -0.91819101 215.01603744 214.09784642
b2 4×3×3 -0.89150314 202.94129166 202.04978852
b3 4×3×3 0.23117599 211.78212935 212.01330534
stress -0.0447 0.0268 -0.0680 0.0421 1.7640 0.4200
O1 0.38989 0.00956 0.01518
O2 -0.38944 -0.00895 -0.01497
O3 0.27830 0.14470 0.23135
O4 0.01399 -0.00254 0.01032
O5 0.30051 -0.15057 -0.20800
O6 -0.28472 -0.13884 -0.22575
O7 -0.11444 -0.04948 0.14792
O8 -0.24903 0.16508 0.14395
O9 0.10892 0.08810 0.06660
O10 -0.11109 -0.09026 -0.06531
O11 0.11272 -0.09825 -0.07077
O12 0.03451 0.00818 0.00775
O13 0.11064 -0.03525 0.04526
O14 0.10607 0.07300 -0.16755
O15 -0.09385 0.06993 -0.12058
O16 -0.00231 -0.00534 -0.00202
O17 -0.02970 0.00815 -0.00515
O18 -0.10674 0.08803 0.07878
O19 0.39212 0.00560 0.00560
O20 -0.39333 0.00224 0.00290
O21 0.20204 0.17160 0.18979
O22 0.00789 -0.00972 0.00354
O23 0.25889 -0.16497 -0.14859
O24 -0.21001 -0.16635 -0.17832
O25 -0.11761 -0.07303 0.16368
O26 -0.30209 0.15192 0.20827
O27 0.11703 0.10158 0.06599
O28 -0.09979 -0.10271 -0.06252
O29 0.09324 -0.10130 -0.06815
O30 0.03227 -0.00679 -0.01661
O31 0.10077 -0.06870 0.13700
O32 0.11724 0.04988 -0.12527
O33 -0.11187 0.04326 -0.07959
O34 -0.01837 -0.00159 0.00520
O35 -0.04053 0.01505 0.01519
O36 -0.11540 0.09819 0.07675
Si1 -0.27229 -0.04281 -0.20409
Si2 -0.32908 0.03588 0.16747
Si3 -0.25204 -0.00469 -0.02898
Si4 0.22648 0.00835 -0.02579
Si5 0.26402 0.03099 0.17484
Si6 0.32856 -0.03351 -0.08917
Si7 -0.25668 -0.04063 -0.18592
Si8 -0.32201 0.03473 0.11518
Si9 -0.18190 0.00642 -0.04631
Si10 0.21612 0.01129 0.00614
Si11 0.27560 0.03037 0.19994
Si12 0.31270 -0.03749 -0.19179
Sr1 -0.00538 -0.00957 -0.01888
Sr2 0.01101 0.00975 0.03933
Sr3 0.00751 0.00300 0.01440
Sr4 0.00199 -0.00955 0.00942
Cd1 -0.01796 0.01550 -0.02538
Cd2 0.01007 -0.01316 0.03750
Pb1 0.06301 -0.00411 0.01828
Pb2 -0.04545 -0.00053 -0.00291
Pb3 0.05611 -0.00224 -0.00321
Pb4 -0.05469 0.00054 -0.03165
Pb5 -0.01505 -0.01576 0.02051
Pb6 -0.00730 0.00785 -0.01080

strain xz -2%
b1 4×3×3 -0.91844771 215.01603744 214.09758973
b2 4×3×3 -0.89150974 202.94129166 202.04978192
b3 4×3×3 0.23215768 211.78212935 212.01428703
stress -0.0579 -0.0627 -0.0087 -0.0437 -1.7610 -0.4232
O1 -0.39150 -0.02087 -0.02849
O2 0.38909 0.02034 0.02718
O3 -0.29232 -0.15865 -0.24777
O4 -0.01432 -0.00018 -0.00339
O5 -0.28659 0.13658 0.19372
O6 0.29895 0.15191 0.24194
O7 0.10933 0.05357 -0.14768
O8 0.24044 -0.15138 -0.13336
O9 -0.11151 -0.09590 -0.06983
O10 0.11393 0.09640 0.06782
O11 -0.10830 0.08748 0.06677
O12 -0.03568 -0.01256 0.00194
O13 -0.11387 0.03190 -0.04364
O14 -0.10190 -0.07842 0.16715
O15 0.09806 -0.06519 0.12058
O16 0.00542 0.00969 -0.00445
O17 0.03220 -0.00196 -0.00745
O18 0.10473 -0.07963 -0.07672
O19 -0.39389 -0.01562 -0.01764
O20 0.39226 0.00723 0.01020
O21 -0.21059 -0.18585 -0.19881
O22 -0.00515 0.00589 0.00373
O23 -0.25134 0.15251 0.13752
O24 0.21787 0.18153 0.18820
O25 0.11368 0.07775 -0.16276
O26 0.28987 -0.13799 -0.19489
O27 -0.12213 -0.11151 -0.06930
O28 0.10385 0.11118 0.06653
O29 -0.09201 0.09266 0.06878
O30 -0.03147 -0.00169 0.02780
O31 -0.10462 0.06318 -0.13528
O32 -0.11330 -0.05465 0.12606
O33 0.11517 -0.03922 0.07838
O34 0.01808 0.00483 -0.01332
O35 0.04180 -0.00838 -0.02478
O36 0.11219 -0.08705 -0.07540
Si1 0.29329 0.06622 0.21401
Si2 0.31353 -0.01514 -0.15146
Si3 0.25042 0.01534 0.03904
Si4 -0.22518 -0.01895 0.02010
Si5 -0.28107 -0.05119 -0.18568
Si6 -0.31449 0.01317 0.07569
Si7 0.27544 0.06111 0.19666
Si8 0.30947 -0.01636 -0.09976
Si9 0.18254 0.00221 0.05094
Si10 -0.21467 -0.01559 -0.01126
Si11 -0.29391 -0.05215 -0.21503
Si12 -0.29543 0.01829 0.17422
Sr1 0.00797 0.00954 0.02016
Sr2 -0.01520 -0.00938 -0.04042
Sr3 -0.01062 -0.00255 -0.01536
Sr4 -0.00031 0.00902 -0.00686
Cd1 0.01740 -0.01472 0.02470
Cd2 -0.01081 0.01107 -0.03447
Pb1 -0.06580 0.00763 -0.03439
Pb2 0.04528 -0.00233 0.01643
Pb3 -0.05678 0.00511 -0.01133
Pb4 0.05990 -0.00407 0.04686
Pb5 0.00948 0.01298 -0.02057
Pb6 0.00316 -0.00718 0.00844

strain xy +2%
b1 4×3×3 -0.91896869 215.01603744 214.09706875
b2 4×3×3 -0.89178457 202.94129166 202.04950709
b3 4×3×3 0.23208824 211.78212935 212.01421759
stress -0.0993 -0.0161 0.0428 0.0426 0.4224 1.9164
O1 0.48040 0.00019 0.01181
O2 -0.48310 0.00070 -0.00636
O3 0.22269 0.14681 0.14906
O4 -0.05994 0.00429 -0.00374
O5 0.25626 -0.14269 -0.15326
O6 -0.20272 -0.12725 -0.13351
O7 -0.03140 0.00135 -0.03189
O8 -0.30910 0.17199 0.18239
O9 0.10887 0.19205 0.08333
O10 -0.12415 -0.20222 -0.08831
O11 0.15154 -0.17251 -0.09859
O12 0.04581 -0.00642 0.00908
O13 0.03157 0.00163 -0.00077
O14 0.01551 -0.01973 0.06476
O15 -0.01250 -0.00771 0.03539
O16 0.05719 0.00096 -0.01337
O17 -0.04887 -0.00519 -0.00329
O18 -0.14828 0.18347 0.08392
O19 0.45513 -0.00203 0.00274
O20 -0.45618 0.00196 0.00741
O21 0.26803 0.16868 0.19138
O22 -0.06830 0.00113 -0.01599
O23 0.28524 -0.16249 -0.18302
O24 -0.28381 -0.16523 -0.19182
O25 -0.03087 0.01830 -0.05848
O26 -0.24385 0.14145 0.14935
O27 0.12679 0.17550 0.08640
O28 -0.12988 -0.16762 -0.09514
O29 0.15114 -0.17302 -0.09861
O30 0.05904 0.00105 -0.00114
O31 0.01549 0.01317 -0.04121
O32 0.03411 -0.00156 0.03174
O33 -0.02538 0.00143 0.01546
O34 0.07431 -0.00235 -0.00217
O35 -0.05419 -0.00067 0.01056
O36 -0.13256 0.17089 0.09031
Si1 -0.31541 0.07825 -0.05072
Si2 -0.29801 -0.09606 0.05367
Si3 -0.37842 0.01918 0.02350
Si4 0.37405 -0.02850 0.00597
Si5 0.36109 -0.04639 0.07028
Si6 0.34029 0.07545 -0.08564
Si7 -0.34993 0.04524 -0.07108
Si8 -0.32727 -0.08143 0.06748
Si9 -0.37193 0.02041 0.02116
Si10 0.37656 -0.02191 0.00909
Si11 0.30504 -0.08714 0.02662
Si12 0.29817 0.09519 -0.04292
Sr1 0.00371 0.05870 -0.01768
Sr2 -0.00766 -0.04653 0.01407
Sr3 -0.00046 -0.05901 0.01085
Sr4 -0.03929 -0.01366 -0.01360
Cd1 0.05122 0.00956 0.01230
Cd2 -0.05934 -0.01679 -0.01716
Pb1 -0.05402 -0.00209 0.00749
Pb2 0.05734 -0.01798 -0.00419
Pb3 -0.06831 0.00844 -0.00040
Pb4 0.05918 -0.00719 -0.00387
Pb5 0.01452 0.06962 -0.01464
Pb6 0.03485 0.00633 0.01497

strain xy -2%
b1 4×3×3 -0.91758154 215.01603744 214.09845590
b2 4×3×3 -0.89123122 202.94129166 202.05006044
b3 4×3×3 0.23121913 211.78212935 212.01334848
stress 0.0094 -0.0602 -0.0753 -0.0715 -0.4217 -1.9139
O1 -0.48029 -0.01957 -0.02804
O2 0.48228 0.01868 0.02154
O3 -0.23224 -0.15648 -0.15981
O4 0.05965 -0.00171 0.00583
O5 -0.24513 0.13392 0.14399
O6 0.21114 0.13597 0.14203
O7 0.03183 -0.00091 0.02706
O8 0.29243 -0.16098 -0.17219
O9 -0.12768 -0.20901 -0.09191
O10 0.14390 0.21725 0.09638
O11 -0.13158 0.15572 0.08977
O12 -0.04722 0.00505 -0.00517
O13 -0.03345 -0.00297 0.00701
O14 -0.01680 0.01807 -0.05824
O15 0.01103 0.00794 -0.04158
O16 -0.05571 -0.00160 0.01171
O17 0.04953 0.00707 -0.00225
O18 0.12751 -0.16568 -0.07737
O19 -0.45620 -0.01626 -0.01769
O20 0.45628 0.01508 0.00818
O21 -0.28016 -0.17888 -0.20122
O22 0.06886 -0.00243 0.01808
O23 -0.27131 0.15355 0.17378
O24 0.29654 0.17668 0.20166
O25 0.03302 -0.01759 0.05276
O26 0.23452 -0.13335 -0.14110
O27 -0.14616 -0.19149 -0.09440
O28 0.15081 0.18316 0.10369
O29 -0.12859 0.15375 0.09495
O30 -0.05934 -0.00483 0.00491
O31 -0.01355 -0.01538 0.04994
O32 -0.03499 0.00022 -0.02565
O33 0.02548 -0.00007 -0.02138
O34 -0.07428 0.00243 -0.00049
O35 0.05551 0.00413 -0.01353
O36 0.11462 -0.15386 -0.08404
Si1 0.31525 -0.06775 0.06310
Si2 0.30124 0.10324 -0.03570
Si3 0.37496 0.01968 -0.00022
Si4 -0.37412 -0.01086 -0.02497
Si5 -0.36207 0.03442 -0.08944
Si6 -0.33761 -0.08813 0.06417
Si7 0.35263 -0.03256 0.09010
Si8 0.32668 0.09071 -0.04415
Si9 0.36598 0.02325 -0.00234
Si10 -0.37189 -0.01716 -0.02829
Si11 -0.30165 0.07988 -0.04161
Si12 -0.30082 -0.10071 0.02366
Sr1 -0.00752 -0.05916 0.01797
Sr2 0.01071 0.04693 -0.01382
Sr3 0.00295 0.05851 -0.01282
Sr4 0.04082 0.01843 0.01280
Cd1 -0.05399 -0.01143 -0.01029
Cd2 0.06093 0.02001 0.01411
Pb1 0.05361 0.00114 -0.01111
Pb2 -0.05857 0.02039 0.00620
Pb3 0.06819 -0.01084 -0.00189
Pb4 -0.05728 0.00779 0.00685
Pb5 -0.02002 -0.07129 0.01479
Pb6 -0.03861 -0.01005 -0.01432
```

A change of one cycle is a polarisation of one electron's charge times that vector over the volume. For the strain xx the phases change by -0.00289, -0.00081, 0.00001 over 2%. Multiplying by the unstrained vectors, dividing by 827.80 Å³ and by the strain, and taking 1 e/Å² as 16.022 C/m² gives -0.022, -0.007, 0.000 C/m² along x, y and z. Here and below a 3×6 matrix has the polarisation along x, y and z as rows and the strains xx, yy, zz, yz, xz and xy as columns. With the atoms held, and averaged over the symmetry, the piezoelectric tensor e in C/m² is:

```
-0.022  -0.012   0.015   0.007   0.001  -0.005
-0.007  -0.002   0.007   0.000   0.002  -0.004
 0.000   0.010  -0.011  -0.002  -0.005   0.004
```

Real atoms don't stay put. The strain's forces on them, Λ, shift them by Φ⁻¹Λ, where Φ is the force constants, and the Born charges turn those shifts into a polarisation. The shifts, in Å for a strain of 1, are the following for one atom of each site, along x, y and z:

| Site | xx | yy | zz | yz | xz | xy |
| --- | --- | --- | --- | --- | --- | --- |
| O1 | -0.34 0.62 0.16 | -0.45 2.28 -0.64 | 0.16 0.15 1.94 | 0.16 0.98 1.10 | 0.68 -0.12 -0.04 | 1.95 0.15 -0.17 |
| O2 | 0.32 -0.96 0.26 | 0.61 -2.17 0.80 | -0.08 -0.09 -2.11 | -0.06 -0.89 -1.03 | -0.53 0.03 0.16 | -2.07 -0.22 0.22 |
| O3 | 1.20 1.29 -0.26 | 0.18 1.19 -0.51 | 0.24 0.29 0.59 | 0.29 -0.49 1.03 | 0.98 -0.03 0.41 | 2.10 0.34 -0.31 |
| O4 | -0.02 0.18 -0.37 | -0.02 -1.25 0.61 | -0.32 -0.24 0.80 | -0.09 0.28 -1.19 | -0.48 -0.19 -0.14 | -0.66 0.10 0.03 |
| O5 | -1.12 1.74 -0.50 | 0.13 2.09 -0.26 | 0.36 1.38 1.17 | -0.23 -0.11 1.91 | 1.01 -0.44 -0.01 | 2.19 -0.41 -0.10 |
| O6 | -1.12 -1.43 0.44 | 0.10 -2.06 0.64 | -0.17 -0.42 -0.81 | -0.09 0.10 -1.31 | -1.20 0.00 -0.24 | -1.96 -0.44 0.25 |
| O7 | 0.19 -0.07 -0.28 | -0.05 0.79 -0.01 | 0.06 0.09 -0.19 | -0.21 -0.29 0.82 | -0.54 -1.20 0.48 | 1.48 0.37 -0.03 |
| O8 | 1.40 -2.23 0.65 | 0.41 -2.29 1.03 | -0.14 -1.23 -1.75 | 0.24 -0.57 -1.26 | -0.48 0.52 0.05 | -2.05 0.05 0.38 |
| O9 | 0.67 0.44 0.18 | -0.28 0.57 1.21 | -0.13 0.16 1.71 | 0.14 0.84 0.52 | 0.34 -0.26 1.06 | 0.48 0.26 -0.09 |
| O10 | -0.85 -0.85 -0.30 | 0.10 -0.66 -1.50 | 0.06 -0.20 -1.95 | -0.08 -0.80 -0.71 | -0.27 0.15 -1.08 | -0.58 -0.33 0.12 |
| O11 | -0.98 0.48 -0.10 | -0.24 -0.12 -0.17 | -0.14 0.34 1.05 | -0.06 0.15 0.03 | 0.25 0.22 -1.39 | 0.75 -0.15 0.05 |
| O12 | 0.06 -0.02 0.16 | 0.15 0.29 -0.28 | 0.02 -0.02 0.68 | -0.01 0.13 0.48 | -0.20 0.19 -0.01 | 0.61 0.08 0.08 |
| O13 | 1.74 0.04 0.47 | 0.73 -0.60 0.60 | 0.66 -0.48 -0.30 | 0.13 0.22 -1.22 | 1.08 -1.14 0.42 | -1.35 0.22 0.18 |
| O14 | -0.15 -0.50 0.26 | 0.57 -1.86 0.37 | -0.55 -0.03 0.82 | 0.77 -0.07 -1.36 | 0.35 1.46 -0.47 | -1.60 -0.44 0.38 |
| O15 | -0.42 0.09 -0.35 | 0.42 1.86 -0.10 | -0.75 0.11 -0.58 | 0.31 0.39 1.84 | -0.24 1.79 -0.21 | 1.85 -0.28 -0.03 |
| O16 | -0.28 -0.14 0.34 | -0.12 1.04 -0.76 | 0.26 0.05 -0.85 | 0.02 -0.52 1.07 | 0.42 0.14 -0.02 | 0.72 -0.10 -0.04 |
| O17 | -0.14 0.01 -0.19 | -0.29 -1.17 -0.16 | -0.20 -0.19 -0.66 | -0.01 -0.43 -0.64 | 0.20 -0.03 -0.12 | -0.51 -0.07 -0.07 |
| O18 | 1.33 -0.83 -0.22 | 0.48 -0.19 -1.00 | 0.18 -0.33 -1.98 | 0.08 -0.72 -0.69 | -0.34 -0.03 1.21 | -0.53 -0.03 0.03 |
| O19 | -0.05 0.66 0.52 | -0.14 1.75 0.40 | 0.25 0.14 0.75 | 0.03 0.04 2.39 | 1.11 -0.20 0.40 | 2.24 0.12 -0.04 |
| O20 | 0.13 -0.60 -0.72 | 0.28 -2.19 -0.07 | -0.18 -0.36 -0.75 | 0.01 -0.29 -2.33 | -1.29 0.16 -0.28 | -2.13 -0.14 0.19 |
| O21 | 1.29 1.18 -0.69 | -0.34 2.52 -0.19 | 0.19 0.53 1.08 | 0.53 0.54 0.70 | 0.44 0.25 0.54 | 1.82 0.26 0.44 |
| O22 | -0.85 0.34 -0.04 | -0.75 -0.66 0.95 | -0.29 -0.28 0.69 | 0.13 1.07 -0.77 | 0.18 -0.13 -0.14 | -0.96 0.16 0.10 |
| O23 | -1.60 2.34 -1.11 | -0.05 3.22 -1.21 | 0.35 1.62 1.81 | -0.11 0.72 1.57 | 0.62 -0.51 -0.20 | 1.97 -0.03 -0.63 |
| O24 | -1.18 -1.81 1.19 | 0.48 -2.70 0.11 | -0.07 -0.71 -1.14 | -0.35 -0.50 -0.83 | -0.31 -0.49 -0.10 | -1.97 -0.38 -0.18 |
| O25 | 0.52 0.23 -0.11 | -0.46 2.34 -0.13 | 0.51 -0.39 -0.93 | -0.94 0.02 1.24 | -0.40 -1.75 0.67 | 1.55 0.36 -0.34 |
| O26 | 1.25 -1.61 0.58 | 0.08 -2.31 0.55 | -0.32 -1.43 -1.02 | 0.33 -0.02 -1.61 | -1.22 0.39 -0.09 | -2.08 0.46 0.06 |
| O27 | 0.95 0.42 -0.16 | -0.10 0.04 -0.63 | -0.16 0.02 1.04 | -0.03 0.00 -0.02 | 0.22 -0.61 1.22 | 0.72 0.24 -0.30 |
| O28 | -1.01 -0.52 0.34 | 0.06 -0.46 -0.15 | 0.10 -0.26 -0.95 | 0.02 -0.25 -0.21 | -0.37 0.55 -1.22 | -0.65 -0.30 0.40 |
| O29 | -1.54 0.70 0.20 | -0.66 0.41 1.03 | -0.26 0.44 1.88 | 0.00 0.75 0.82 | 0.39 0.01 -1.54 | 0.45 -0.03 -0.26 |
| O30 | 0.01 -0.32 -0.44 | -0.23 -1.00 -0.85 | 0.16 -0.94 0.27 | 0.00 -0.65 0.01 | -0.33 0.25 -0.06 | 0.54 0.03 -0.04 |
| O31 | 0.25 0.12 0.29 | -0.22 -1.55 0.28 | 0.55 -0.11 0.69 | -0.54 -0.48 -1.65 | 0.17 -1.50 0.13 | -1.58 0.42 0.01 |
| O32 | -0.08 0.15 0.65 | -0.05 -0.62 0.00 | -0.03 0.06 0.09 | 0.18 0.48 -0.85 | 0.83 1.34 -0.27 | -1.54 -0.35 0.14 |
| O33 | -1.11 -0.21 -0.54 | -0.27 0.68 -0.70 | -0.58 0.34 0.18 | -0.11 -0.16 1.40 | -0.85 1.20 -0.42 | 1.41 -0.17 -0.31 |
| O34 | 0.25 -0.61 -0.27 | 0.14 0.88 -0.78 | 0.19 0.41 -0.44 | -0.05 -1.01 0.58 | -0.10 0.05 -0.10 | 0.90 -0.23 -0.14 |
| O35 | -0.29 0.32 0.18 | -0.10 0.58 0.75 | -0.33 0.71 -0.29 | -0.03 0.66 -0.17 | 0.28 -0.13 -0.16 | -0.50 -0.16 0.00 |
| O36 | 0.98 -0.32 0.00 | 0.19 -0.18 -0.42 | 0.06 -0.45 -1.06 | 0.08 -0.37 -0.12 | -0.41 -0.22 1.19 | -0.69 0.19 -0.13 |
| Si1 | 0.77 0.33 -0.14 | -0.19 1.58 -0.33 | 0.26 -0.07 0.48 | -0.33 -0.08 1.05 | 0.48 -0.80 0.65 | 1.57 0.22 -0.33 |
| Si2 | -0.68 0.32 -0.33 | -0.09 1.28 -0.25 | -0.06 0.38 0.81 | 0.05 0.22 1.60 | 0.51 0.47 -0.33 | 1.73 -0.20 -0.03 |
| Si3 | 0.00 0.06 -0.35 | -0.17 -0.71 -0.24 | -0.24 0.06 0.65 | -0.12 -0.05 -0.44 | -0.09 -0.17 -0.11 | -0.05 0.01 -0.10 |
| Si4 | -0.04 -0.05 0.29 | 0.06 0.28 -0.22 | 0.11 -0.23 -0.64 | 0.07 -0.20 0.31 | -0.02 0.18 0.00 | 0.12 -0.02 0.12 |
| Si5 | -0.70 -0.59 0.58 | 0.16 -1.85 0.07 | -0.02 -0.24 -1.30 | 0.04 -0.41 -0.78 | -0.04 0.37 -0.27 | -1.48 -0.32 0.12 |
| Si6 | 1.10 -0.52 0.51 | 0.54 -1.12 0.65 | 0.10 -0.46 -1.65 | 0.03 -0.43 -1.13 | 0.00 -0.20 0.53 | -1.59 0.02 0.18 |
| Si7 | 0.69 0.29 -0.21 | -0.12 1.84 -0.04 | 0.08 0.21 1.19 | 0.03 0.50 0.76 | 0.23 -0.44 0.45 | 1.39 0.27 -0.03 |
| Si8 | -1.12 0.47 -0.50 | -0.42 1.47 -0.71 | -0.07 0.56 1.57 | 0.02 0.52 1.28 | 0.17 0.21 -0.53 | 1.52 -0.06 -0.33 |
| Si9 | -0.42 0.27 0.08 | -0.35 0.25 0.74 | -0.29 0.44 1.07 | 0.05 0.78 0.11 | 0.22 -0.13 -0.18 | -0.28 0.05 -0.04 |
| Si10 | 0.15 -0.43 -0.27 | 0.02 -0.17 -0.81 | 0.15 -0.47 -1.08 | -0.02 -0.70 -0.25 | -0.14 0.10 0.00 | 0.23 -0.13 -0.01 |
| Si11 | -0.58 -0.45 0.23 | 0.29 -1.92 0.41 | -0.23 -0.18 -0.54 | 0.34 -0.15 -1.17 | -0.62 0.71 -0.47 | -1.51 -0.30 0.37 |
| Si12 | 0.73 -0.18 0.20 | 0.20 -1.44 0.32 | 0.05 -0.47 -0.74 | -0.08 -0.39 -1.46 | -0.66 -0.43 0.22 | -1.61 0.26 0.03 |
| Sr1 | 0.40 0.12 -0.01 | 0.26 -0.15 0.05 | -0.24 0.15 0.31 | 0.02 -0.05 -0.41 | -0.10 -0.54 -0.60 | -0.06 0.27 0.25 |
| Sr2 | -0.28 0.02 -0.04 | -0.34 0.53 -0.16 | 0.41 -0.13 -0.23 | -0.12 0.32 0.31 | 0.13 0.73 0.53 | 0.05 -0.17 -0.25 |
| Sr3 | -0.41 -0.18 -0.28 | -0.32 -0.21 -0.48 | 0.11 0.06 0.31 | -0.11 0.12 -0.36 | 0.01 0.37 0.55 | 0.12 -0.20 -0.28 |
| Sr4 | 0.38 -0.07 0.94 | 0.26 -0.26 2.12 | 0.21 0.50 -0.34 | 0.00 0.72 -0.18 | -0.63 -0.14 0.01 | -1.73 -0.31 -0.02 |
| Cd1 | -0.20 0.80 -0.03 | 0.26 1.02 -0.40 | -0.30 0.48 0.55 | -0.18 -0.07 1.43 | 0.48 0.18 0.15 | 1.68 0.74 0.31 |
| Cd2 | 0.52 0.07 0.56 | -0.11 0.43 1.58 | 0.32 0.58 0.03 | 0.09 1.07 -0.71 | -0.44 0.09 0.13 | -1.62 -0.50 -0.22 |
| Pb1 | -0.92 -1.68 3.31 | -0.05 -2.32 2.79 | -0.46 -0.40 1.36 | -0.25 0.81 -1.07 | 0.76 0.02 -0.08 | -1.92 0.18 0.50 |
| Pb2 | -0.01 1.29 -2.49 | -0.89 2.78 -0.73 | 0.48 0.28 -1.78 | -0.08 -0.53 2.73 | -0.50 0.03 0.41 | 1.76 -0.27 -0.03 |
| Pb3 | -0.03 -1.28 2.66 | 0.38 -2.93 1.27 | -0.42 -0.44 1.95 | 0.03 0.22 -2.57 | 0.09 -0.10 -0.37 | -2.05 0.24 0.16 |
| Pb4 | 0.38 1.65 -3.75 | -0.12 2.07 -2.51 | 0.36 0.45 -1.29 | 0.14 -0.64 1.30 | -0.45 -0.02 -0.07 | 1.98 -0.27 -0.49 |
| Pb5 | 1.22 0.83 -0.13 | 0.70 0.58 0.07 | 0.44 0.30 -0.36 | 0.03 0.21 0.09 | 0.02 -0.44 -0.11 | -0.13 0.38 0.06 |
| Pb6 | -0.38 0.59 -1.07 | -0.26 0.48 -1.99 | -0.42 -0.03 0.21 | -0.09 -0.55 0.05 | 0.56 0.22 -0.14 | 1.53 0.57 0.21 |

They add this to e, in C/m²:

```
 0.032  -0.034   0.016  -0.042  -0.028  -0.054
 0.178   0.120   0.145   0.127   0.016   0.043
-0.043   0.116   0.049   0.028   0.031   0.019
```

So the whole tensor is:

```
 0.009  -0.046   0.031  -0.035  -0.027  -0.060
 0.170   0.118   0.152   0.127   0.017   0.039
-0.042   0.125   0.039   0.026   0.026   0.024
```

Its largest entry has a size of 0.17 ± 0.01 C/m². Worked out again, it changes by 0.001 with every frequency raised by 0.19%, as the tests moved the first frozen mode, with its noise added in quadrature; by 0.001 with the Born charges raised by the program's estimate of their error. In quadrature those give 0.002.

The same shifts lower the elastic constants by ΛᵀΦ⁻¹Λ/V, from a mean of 307.6 GPa for C₁₁, C₂₂ and C₃₃ with the atoms held to 136.3. At zero field, in GPa, they are:

```
155.8   38.1   47.8   -5.1    1.3    1.4
 38.1  133.6   39.1    8.7    1.2    2.9
 47.8   39.1  119.6   -6.3    0.1    2.4
 -5.1    8.7   -6.3   22.1    1.0    3.0
  1.3    1.2    0.1    1.0   39.6   -9.1
  1.4    2.9    2.4    3.0   -9.1   29.4
```

The response to a stress is d = e C⁻¹, in pC/N:

```
 0.03  -0.33   0.35  -0.97  -1.17  -2.29
 0.94  -0.18   1.27   6.28   0.41   0.67
-0.58   0.97   0.25   0.57   0.84   0.92
```

Over all directions, the largest longitudinal coefficient, the charge on two faces for a force across them, is 3.3 ± 0.1 pC/N, along (0.05, 0.76, 0.65). Worked out again, it changes by 0.06 with every frequency raised by 0.19%, as the tests moved the first frozen mode, with its noise added in quadrature; by 0.01 with the Born charges raised by the program's estimate of their error. In quadrature those give 0.06. The strained cells' mesh, cutoff and step weren't tested, and aren't in these error bars. In Kelvin's form, which doubles the shear constants, the lowest eigenvalue of the elastic constants is 36.3 GPa.

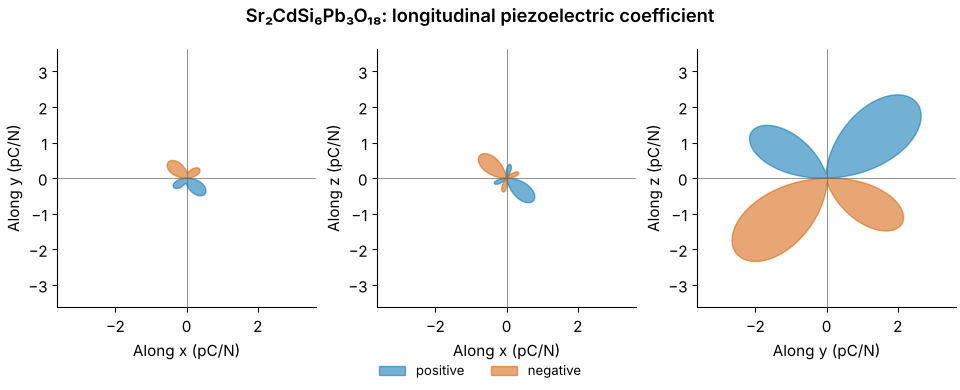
The longitudinal piezoelectric coefficient of ordering F1-7 (P1) in the three Cartesian planes. The distance from the centre is its size along that direction, and the colour its sign. A plane that looks empty has almost none.

### Polarisation

The point group 1 is polar. A polarisation has a meaning only against a non-polar reference, and the nearest centrosymmetric arrangement that was found in this cell needs an atom to move by 2.88 Å, so none is given.

### Second harmonics

Third-order perturbation theory in r²SCAN gives the electrons' static second-order susceptibility, half of which is the second-harmonic tensor. In pm/V, with the harmonic's polarisation as rows and the pump's pairs xx, yy, zz, yz, xz and xy as columns, it returned the susceptibility:

```
-0.0370   0.1954  -0.2281  -0.4050   0.1864   0.3932
 0.3932  -0.1323  -0.0380  -0.6771  -0.4050   0.1954
 0.1864  -0.6771   0.1361  -0.0380  -0.2281  -0.4050
```

Halved and averaged over the symmetry, that is:

```
-0.018   0.098  -0.114  -0.203   0.093   0.197
 0.197  -0.066  -0.019  -0.339  -0.203   0.098
 0.093  -0.339   0.068  -0.019  -0.114  -0.203
```

The largest static second-harmonic coefficient is d₂₄ = -0.3385 ± 0.0002 pm/V, and the root mean square for a powder is 0.315. That error bar is the program's own estimate, and leaves out the cutoff and the relaxation's tolerance, which can matter more. These are the limits at long wavelength. The indices' dispersion, which decides whether the phases can be matched, isn't included.

These values belong to single orderings and aren't averaged. A disordered crystal that holds each ordering and its inverse equally has no net piezoelectricity, polarisation or second harmonic.

The error bars are numerical, and rounded up. They leave out the functional's own error, which is usually the larger, and all effects of temperature.

These are this log's own runs. The modes and the unstrained crystal's tensors are from those of the earlier logs, whose wall times name their builds.

```
Our DFT code, r²SCAN+rVV10, the stress and forces of a strained cell: 60 atoms (P1 at rest), 4×3×3 k-points, 500 eV, 28 s (median of 12 runs) on one NVIDIA H100 GPU
```

## Limits

All values are at 0 K, for a single domain.
